# Isotope shifts of the vibrations: Yb4Pb3Se3N12, polymorph F1

The nominal charges in Yb4Pb3Se3N12 are Yb +3, Pb +4, Se +4 and N -3.

The state of this polymorph that was run is F1-1.

The modes are from r²SCAN+rVV10 with a Hubbard U of 4.36 eV on Yb, in our DFT code. The log of the vibrations tells of the spins and the U. The modes at 10 cm⁻¹ (A), 14 cm⁻¹ (A), 27 cm⁻¹ (A), 27 cm⁻¹ (A), 28 cm⁻¹ (A), 43 cm⁻¹ (A), 44 cm⁻¹ (A), 44 cm⁻¹ (A) and 49 cm⁻¹ (A) can't be told from zero, as the noise in the force constants is worth up to 53 cm⁻¹ there. Such modes are left out below.

Changing an isotope changes the masses and leaves the force constants alone, so the shifts show which atoms each line belongs to. The dynamical matrix was built again from the force constants that were calculated for the vibrations at Γ, with each of the elements below in turn given another mass, and modes were paired by the overlap of their eigenvectors. A star marks a pair whose squared overlap is under 0.7, where the new mass mixes neighbouring modes and the shift means little. The masses are physical constants.

| Element | Usual mass (amu) | Substituted mass (amu) |
| --- | --- | --- |
| N | 14.007 | 15.000 |
| Se | 78.971 | 81.917 |

| cm⁻¹ | Symmetry | N's share (%), and shift with ¹⁵N (cm⁻¹) | Se's share (%), and shift with ⁸²Se (cm⁻¹) |
| --- | --- | --- | --- |
| 12.2 | A | 4, -0.02 | 21, -0.05 |
| 18.9 | A | 92, -0.58 | 0, 0.00 |
| 21.5 | A | 14, -0.11 | 13, -0.05 |
| 31.9 | A | 95, -1.03 | 0, 0.00 |
| 32.5 | A | 8, -0.08 | 9, -0.06 |
| 33.9 | A | 94, -1.06 | 1, 0.00 |
| 37.1 | A | 99, -1.23 | 0, 0.00 |
| 37.1 | A | 99, -1.24 | 0, 0.00 |
| 40.2 | A | 87, -1.26 | 5, -0.05 |
| 40.9 | A | 98, -1.36 | 0, 0.00 |
| 41.0 | A | 99, -1.37 | 0, 0.00 |
| 41.6 | A | 11, -0.09 | 41, -0.31 |
| 44.2 | A | 11, -0.09 | 4, -0.03 |
| 47.3 | A | 94, -1.45 | 0, 0.00 |
| 47.5 | A | 4, -0.01 | 13, -0.11 |
| 54.3 | A | 92, -1.80 | 2, -0.03 |
| 54.4 | A | 55, -1.55* | 7, -0.06 |
| 55.0 | A | 59, -0.44* | 5, -0.04 |
| 57.3 | A | 0, -0.01 | 3, -0.03 |
| 57.8 | A | 2, 0.01 | 6, -0.06 |
| 58.7 | A | 98, -1.98 | 0, 0.00 |
| 59.3 | A | 87, -1.89 | 3, -0.04 |
| 59.7 | A | 3, -0.07 | 19, -0.21 |
| 59.8 | A | 99, -1.99 | 0, 0.00 |
| 61.1 | A | 15, -0.17 | 21, -0.23 |
| 63.7 | A | 81, -1.76 | 1, -0.02 |
| 65.1 | A | 6, -0.06 | 19, -0.23 |
| 66.8 | A | 4, -0.16* | 1, -0.01 |
| 66.8 | A | 5, -0.16* | 1, -0.01 |
| 70.1 | A | 97, -2.31 | 1, -0.02 |
| 71.2 | A | 10, 0.02 | 32, -0.43 |
| 71.7 | A | 86, -2.23 | 5, -0.08 |
| 72.1 | A | 92, -2.34 | 1, -0.02 |
| 72.7 | A | 9, -0.06 | 20, -0.27 |
| 74.7 | A | 99, -2.54 | 0, 0.00 |
| 76.6 | A | 16, -0.43 | 24, -0.35 |
| 77.1 | A | 99, -2.59 | 0, 0.00 |
| 77.3 | A | 97, -2.62 | 1, -0.01 |
| 80.9 | A | 86, -2.55 | 7, -0.15 |
| 82.1 | A | 47, -2.66* | 25, -0.60* |
| 82.2 | A | 24, -0.33* | 31, -0.52* |
| 82.3 | A | 41, -0.19* | 27, -0.11* |
| 82.4 | A | 97, -2.74 | 2, -0.02 |
| 83.5 | A | 10, -0.18 | 43, -0.62 |
| 84.5 | A | 83, -2.12* | 2, -0.03 |
| 87.3 | A | 95, -2.76 | 1, -0.01 |
| 88.4 | A | 95, -2.84 | 1, -0.02 |
| 89.6 | A | 98, -2.95 | 1, -0.02 |
| 91.0 | A | 5, -0.12 | 43, -0.74 |
| 94.7 | A | 4, -0.03 | 53, -0.87 |
| 95.6 | A | 97, -3.19 | 1, -0.02 |
| 96.3 | A | 43, 0.24* | 9, -0.16 |
| 96.6 | A | 52, -3.21* | 7, -0.11 |
| 98.9 | A | 92, -3.42 | 3, -0.01 |
| 99.0 | A | 13, -0.15 | 36, -0.70 |
| 100.0 | A | 1, -0.04 | 7, -0.15 |
| 100.4 | A | 97, -3.38 | 2, -0.03 |
| 103.5 | A | 9, -0.15 | 33, -0.66 |
| 104.3 | A | 97, -3.50 | 1, -0.02 |
| 105.2 | A | 2, -0.05 | 49, -0.96 |
| 106.1 | A | 1, -0.03 | 25, -0.52 |
| 107.4 | A | 1, -0.03 | 26, -0.52 |
| 108.9 | A | 1, -0.03 | 21, -0.26* |
| 109.9 | A | 1, -0.02 | 76, -1.53 |
| 110.1 | A | 1, -0.02 | 75, -1.55* |
| 113.0 | A | 2, -0.08 | 58, -1.25 |
| 113.2 | A | 1, -0.02 | 23, -0.47 |
| 115.3 | A | 2, -0.08 | 82, -1.74 |
| 115.9 | A | 2, -0.08 | 61, -1.47 |
| 116.7 | A | 2, -0.06 | 53, -0.97 |
| 116.8 | A | 1, -0.05 | 36, -0.76 |
| 118.4 | A | 1, -0.03 | 79, -1.66 |
| 120.5 | A | 1, -0.03 | 55, -1.18 |
| 127.2 | A | 0, -0.01 | 68, -1.55 |
| 129.4 | A | 1, -0.06 | 65, -1.50 |
| 132.4 | A | 0, -0.01 | 56, -1.29 |
| 139.5 | A | 1, -0.03 | 19, -0.55 |
| 139.9 | A | 1, -0.03 | 20, -0.59 |
| 146.5 | A | 1, -0.03 | 45, -1.11* |
| 146.5 | A | 1, -0.03 | 46, -1.07* |
| 152.9 | A | 1, -0.05 | 41, -1.11 |
| 154.2 | A | 3, -0.16 | 26, -0.82 |
| 155.6 | A | 4, -0.21 | 12, -0.21 |
| 157.4 | A | 3, -0.15 | 1, -0.02 |
| 196.4 | A | 1, -0.05 | 0, -0.01 |
| 196.6 | A | 0, -0.01 | 0, -0.01 |
| 196.7 | A | 0, -0.02 | 1, -0.02 |
| 200.2 | A | 0, -0.02 | 0, 0.00 |
| 230.9 | A | 89, -6.87 | 1, -0.03 |
| 255.3 | A | 93, -8.00 | 1, -0.03 |
| 332.5 | A | 98, -10.98 | 0, -0.02 |
| 371.8 | A | 99, -12.38 | 0, -0.01 |
| 373.6 | A | 99, -12.44 | 0, -0.01 |
| 383.9 | A | 96, -12.45 | 0, -0.01 |
| 385.9 | A | 97, -12.59 | 0, 0.00 |
| 401.9 | A | 98, -13.25 | 0, -0.03 |
| 403.9 | A | 98, -13.29 | 0, -0.02 |
| 404.8 | A | 99, -13.45 | 0, -0.02 |
| 408.4 | A | 99, -13.64 | 0, -0.02 |
| 410.8 | A | 98, -13.53 | 0, -0.03 |
| 418.1 | A | 98, -13.83 | 0, -0.01 |
| 419.3 | A | 99, -13.94 | 0, -0.01 |
| 447.5 | A | 99, -14.96 | 0, 0.00 |
| 449.0 | A | 99, -15.01 | 0, 0.00 |
| 464.5 | A | 99, -15.46 | 0, -0.02 |
| 466.0 | A | 99, -15.47 | 0, -0.03 |
| 521.0 | A | 95, -16.72 | 0, 0.00 |
| 538.8 | A | 97, -17.57 | 0, 0.00 |
| 555.1 | A | 99, -18.52 | 0, -0.01 |
| 556.2 | A | 98, -18.38 | 0, -0.01 |
| 562.3 | A | 99, -18.83 | 0, -0.01 |
| 563.4 | A | 100, -18.88 | 0, -0.01 |
| 2404.4 | A | 100, -80.96 | 0, 0.00 |
| 2404.6 | A | 100, -80.96 | 0, 0.00 |
| 2405.8 | A | 100, -81.00 | 0, 0.00 |
| 2405.8 | A | 100, -81.01 | 0, 0.00 |
| 2411.8 | A | 100, -81.21 | 0, 0.00 |
| 2413.1 | A | 100, -81.25 | 0, 0.00 |
| 2413.2 | A | 100, -81.25 | 0, 0.00 |
| 2413.2 | A | 100, -81.25 | 0, 0.00 |

For a small change of mass, or a mode that the element dominates, and unless the mode mixes with a near one of its own symmetry, a shift is close to ω[√(1 − s(1 − m/m′)) − 1], where m and m′ are the two masses and s is the element's share of the kinetic energy. That is exact for a diatomic molecule, and for any mode to first order in the change of mass. For the mode at 2413 cm⁻¹ (A) with ¹⁵N that is 2413.2 × [√(1 − 1.000 × 0.0662) − 1] = -81.25 cm⁻¹, against -81.25 from the whole matrix. The shifts are harmonic, and leave out the change of volume and the disorder of a mixture of isotopes.

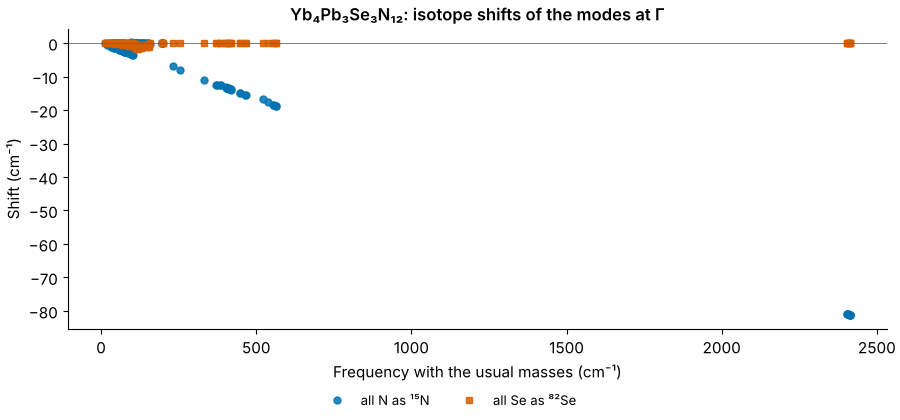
How far each real mode at Γ of polymorph F1 of Yb4Pb3Se3N12 moves when all atoms of one element are given another isotope's mass.
